# Growing a film: the amorphous limit and substrates: Rb3Li2Tl2Ag2Sb9O27, polymorph F1

The nominal charges in Rb3Li2Tl2Ag2Sb9O27 are Rb +1, Li +1, Tl +1, Ag +1, Sb +5 and O -2.

Five copies of S1, of 135 atoms each, were melted in the learned potential at 3200 K, which is superheated and no melting point, and held there for 8 ps. Each liquid was relaxed as it stood, and also cooled from 2400 to 640 K at 55 K/ps and then relaxed.

To melt it, the crystal was expanded and heated in steps. The slowest element's mean square displacement in each step, as the median of the five, and then in each held liquid over its second half:
```
1200 K  1.17 Å²
1600 K  1.01 Å²
2000 K  1.81 Å²
2500 K  3.63 Å²
3200 K  7.89 Å²
in the liquids: 15.6 14.9 13.5 18.0 8.3 Å²
```

Energies in meV/atom at 0 K. Strongest Bragg peak (S1 has 0.89; above 0.5 not counted as a glass). Share of the nominal anions bonded to another one.
```
melt  quench   E - E(S1)  V/V(S1)  Bragg peak  paired anions
   1  at once     +282.8     1.23        0.12           0.17
   2  at once     +261.7     1.16        0.11           0.15
   3  at once     +243.8     1.16        0.10           0.15
   4  at once     +258.8     1.21        0.15           0.12
   5  at once     +252.5     1.18        0.14           0.15
   1  cooled      +170.8     1.23        0.21           0.07
   2  cooled      +207.3     1.24        0.12           0.12
   3  cooled      +193.8     1.23        0.11           0.10
   4  cooled      +186.8     1.24        0.16           0.10
   5  cooled      +187.2     1.19        0.12           0.10
at once: 5 glasses, lowest +243.8, mean +259.9, standard deviation 14.5
cooled: 5 glasses, lowest +170.8, mean +189.2, standard deviation 13.2
```

The samples are small and were cooled in picoseconds, so a real amorphous film would lie lower, and the limit is an upper bound. The standard deviation is between melts, and leaves out the error of the potential. Only lattices were compared, with nothing calculated of the interface or of reactions at it. Matches in large cells often arise by chance. The glasses have more bonds between anions than the crystal, so they aren't quite the same compound in another arrangement.

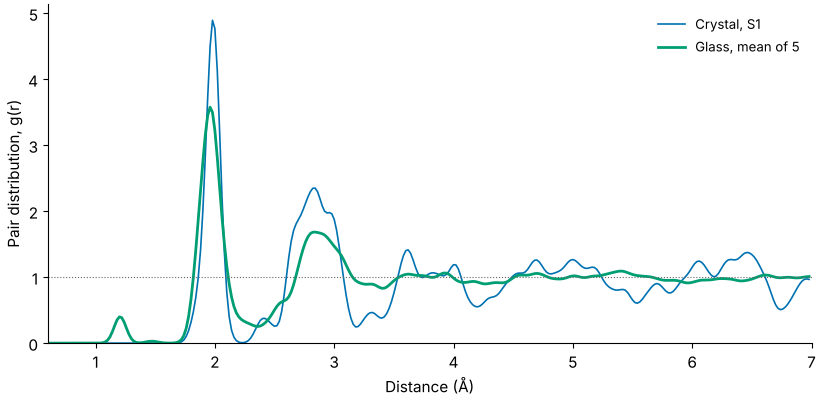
The pair distribution of all atoms in S1 and in the cooled glasses, broadened by 0.05 Å.

Each close polymorph's matches follow. Planes are indexed in the conventional cell on the first line, and a positive strain stretches the film.

```
F1: P1, a b c 8.043 8.228 10.565, angles 72.9 85.2 73.6, from DFT, at this ordering's positions with shared sites taken as one
substrate  face        film plane  cells, film:substrate  area (Å²)  film's strains (%)
AlN        (0 0 0 1)   (1 0 0)                      1:10       83.3  +2.24 -1.92
SiC        (0 0 0 1)   (1 0 0)                      1:10       81.8  +1.33 -2.79
MgO        (1 1 0)     (1 1 0)                       1:8       99.2  +0.79 -2.94
substrates that match: 3 of 29
```

```
S23: P1, a b c 8.121 9.102 9.637, angles 71.7 88.3 67.9, from DFT
substrate  face        film plane  cells, film:substrate  area (Å²)  film's strains (%)
Al2O3      (0 0 0 1)   (0 1 0)                       1:4       78.1  +1.96 -2.02
MgO        (0 0 1)     (1 0 0)                       1:9       78.9  -2.42 -2.94
substrates that match: 2 of 29
```

```
S29: P1, a b c 8.122 9.103 9.641, angles 71.5 88.4 68.2, from DFT
substrate  face        film plane  cells, film:substrate  area (Å²)  film's strains (%)
Al2O3      (0 0 0 1)   (0 1 0)                       1:4       78.1  +1.89 -2.02
MgO        (0 0 1)     (1 0 0)                       1:9       78.9  -2.41 -2.90
substrates that match: 2 of 29
```

```
S3: P1, a b c 8.102 9.069 10.163, angles 105.6 91.1 114.3, from DFT
substrate  face        film plane  cells, film:substrate  area (Å²)  film's strains (%)
Cu         (1 1 1)     (1 0 0)                      1:16       87.8  +0.16 -1.18
LiF        (0 0 1)     (1 0 0)                      1:11       87.0  -0.04 -1.94
KTaO3      (1 1 0)     (0 1 -1)                      1:4       89.7  +2.73 -1.77
substrates that match: 3 of 29
```

```
S6: P1, a b c 8.478 9.068 9.547, angles 86.8 81.1 64.8, from DFT
substrate  face        film plane  cells, film:substrate  area (Å²)  film's strains (%)
InP        (0 0 1)     (0 0 1)                       1:4       69.3  +2.64 -2.94
ZnO        (0 0 0 1)   (0 1 0)                       1:9       81.4  +2.68 -0.89
substrates that match: 2 of 29
```

```
S7: P1, a b c 8.046 9.069 10.197, angles 110.6 91.4 107.6, from DFT
substrate  face        film plane  cells, film:substrate  area (Å²)  film's strains (%)
Al2O3      (1 1 -2 0)  (0 0 1)                       1:2       71.1  +2.30 -0.09
InP        (1 1 0)     (1 -1 0)                      1:4       98.0  +0.57 -0.02
MgO        (1 1 0)     (1 -1 0)                      1:8       99.2  +1.16 +0.56
substrates that match: 3 of 29
```

```
S10: P1, a b c 8.401 9.074 9.555, angles 87.6 81.5 65.6, from DFT
substrate  face        film plane  cells, film:substrate  area (Å²)  film's strains (%)
InP        (0 0 1)     (0 0 1)                       1:4       69.3  +2.79 -2.87
substrates that match: 1 of 29
```

```
S11: P1, a b c 7.678 9.068 10.253, angles 68.9 80.4 84.7, from DFT
substrate  face        film plane  cells, film:substrate  area (Å²)  film's strains (%)
GaP        (1 1 1)     (0 1 0)                       1:6       76.9  +0.74 -1.70
Si         (1 1 1)     (0 1 0)                       1:6       76.7  +0.66 -1.79
CaF2       (1 1 1)     (0 1 0)                       1:6       76.1  +0.26 -2.18
Cu         (1 1 1)     (0 1 1)                      1:15       82.4  +0.99 -2.84
MgO        (1 1 1)     (0 1 1)                      1:11       83.5  +2.52 -2.96
substrates that match: 5 of 29
```

```
S15: P1, a b c 7.727 9.069 9.824, angles 104.7 96.9 94.3, from DFT
substrate  face        film plane  cells, film:substrate  area (Å²)  film's strains (%)
Au         (1 1 1)     (0 1 -1)                     1:12       87.5  +1.18 -1.88
Cu         (1 1 1)     (1 0 0)                      1:16       87.8  +2.76 -0.80
ZnO        (0 0 0 1)   (1 -1 0)                     1:12      108.5  +1.76 -1.35
SrTiO3     (1 1 0)     (1 -1 0)                      1:5      107.4  +2.28 -2.84
substrates that match: 4 of 29
```

```
S16: P1, a b c 7.704 9.068 10.179, angles 69.5 80.8 85.8, from DFT
substrate  face        film plane  cells, film:substrate  area (Å²)  film's strains (%)
GaP        (1 1 1)     (0 1 0)                       1:6       76.9  +1.13 -1.81
Si         (1 1 1)     (0 1 0)                       1:6       76.7  +1.05 -1.89
CaF2       (1 1 1)     (0 1 0)                       1:6       76.1  +0.64 -2.28
Cu         (1 1 1)     (0 1 1)                      1:15       82.4  +0.31 -2.79
substrates that match: 4 of 29
```

Those substrates' conventional cells, in Å, as relaxed in r²SCAN+rVV10:
```
AlN      P6_3mc    3.101 3.101 4.969
SiC      P6_3mc    3.074 3.074 10.063
MgO      Fm-3m     4.187 4.187 4.187
Al2O3    R-3c      4.750 4.750 12.962
Cu       Fm-3m     3.561 3.561 3.561
LiF      Fm-3m     3.977 3.977 3.977
KTaO3    Pm-3m     3.982 3.982 3.982
InP      F-43m     5.887 5.887 5.887
ZnO      P6_3mc    3.231 3.231 5.201
GaP      F-43m     5.439 5.439 5.439
Si       Fd-3m     5.434 5.434 5.434
CaF2     Fm-3m     5.413 5.413 5.413
Au       Fm-3m     4.103 4.103 4.103
SrTiO3   Pm-3m     3.897 3.897 3.897
```
